# The search for the structures of Ta5Sb4As5Se8N18

The nominal charges in Ta5Sb4As5Se8N18 are Ta +5, Sb +5, As +5, Se -2 and N -3. A search relaxed 43210 starts, in cells of up to 40 atoms, and found 5891 distinct states, numbered from the lowest. These energies come from a learned interatomic potential, not from DFT, and are for static structures at zero pressure. They are in meV per atom above the lowest state. A structure is given by its space group, its conventional cell in Å and degrees, and one atom of each site, with its Wyckoff position and fractional coordinates. Wave vectors and meshes refer to the primitive cell that was calculated, which isn't always the one printed. An atom's neighbours are those within 1.2 times the distance of its nearest, with each distance scaled by the two atoms' covalent radii, and any within the sum of those radii.

## The course of the search

Of the states, 2 lie within 5 meV/atom of the lowest, 12 within 10, 173 within 25, 733 within 50 and 1597 within 100. After the first search, 3 more lineages each began from starts of their own, and then all were merged. Before the merger the first search ended at +68.5 meV/atom, and the others at +92.4, +75.2 and +29.6. No start reached the lowest state directly: it came from changing or reordering another, so a lower state may well exist. Within 50 meV/atom of it, starts reached 728 states, 477 of them only once and 49 twice. By the Chao1 estimate about 2271 more in that range were missed.

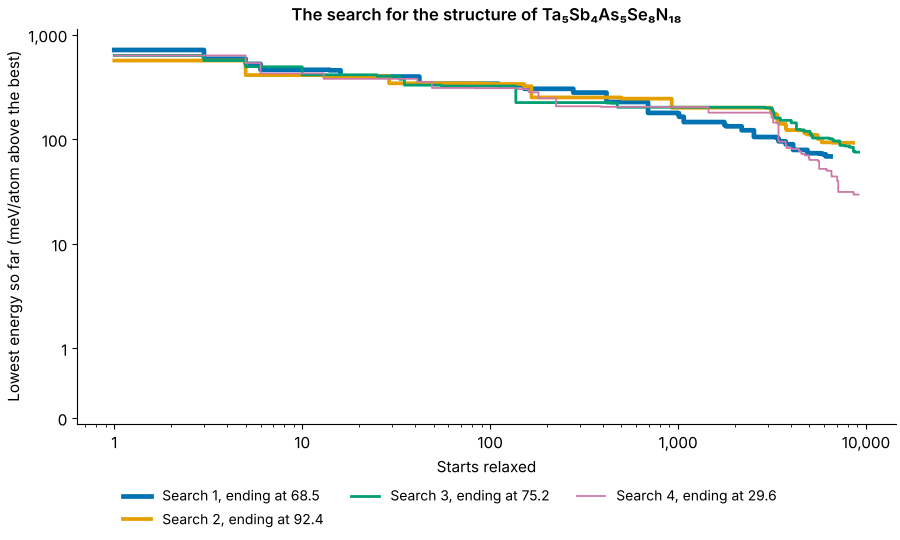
The lowest energy against the number of starts in 4 independent searches, which ended at 68.5, 92.4, 75.2 and 29.6 meV/atom above the lowest state. They were then merged, and 9,900 more starts, not shown, lowered it by 29.6 meV/atom. The energy axis is linear up to 1 meV/atom and logarithmic above.

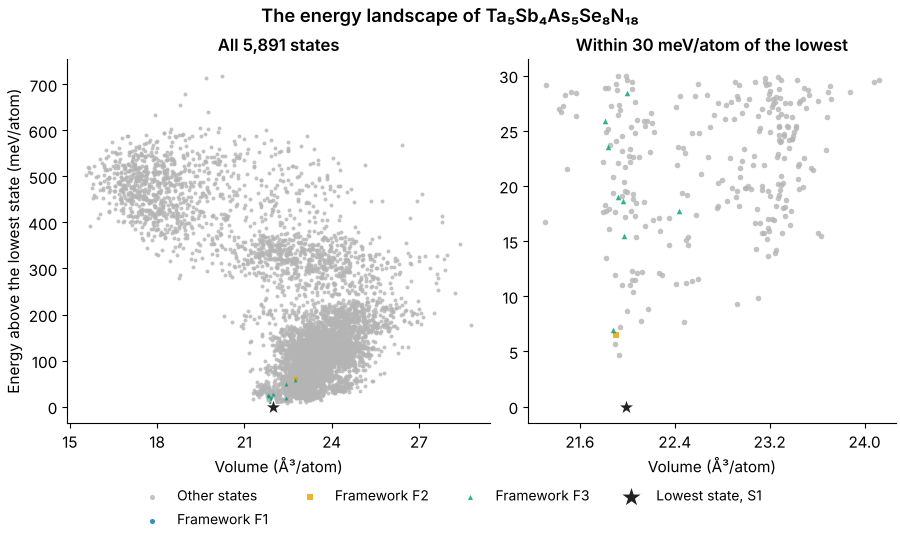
The energy and volume of the 5,891 states that the search relaxed fully, of which 275 lie within 30 meV/atom of the lowest. The lowest, S1, has space group P1 and 21.99 Å³/atom. Only the lower starts were followed to the end, so high states are under-counted. A framework's colour marks any state that loosely matches its geometry, in a cell of any size.

## The low-lying structures

S1, with 40 atoms in the cell that was calculated:
P1; a 3.551, b 11.572, c 21.837, α 95.9, β 93.5, γ 98.8
Ta 0.157 0.950 0.814
Ta 0.501 0.630 0.828
Ta 0.878 0.442 0.748
Ta 0.345 0.304 0.846
Ta 0.726 0.134 0.755
Sb 0.316 0.012 0.157
Sb 0.229 0.215 0.656
Sb 0.067 0.616 0.021
Sb 0.983 0.405 0.080
As 0.725 0.944 0.003
As 0.309 0.082 0.044
As 0.653 0.654 0.202
As 0.726 0.023 0.903
As 0.077 0.507 0.194
Se 0.348 0.452 0.656
Se 0.907 0.166 0.194
Se 0.475 0.504 0.926
Se 0.129 0.985 0.695
Se 0.100 0.778 0.894
Se 0.842 0.234 0.932
Se 0.564 0.803 0.762
Se 0.655 0.732 0.103
N 0.503 0.010 0.355
N 0.988 0.700 0.615
N 0.561 0.513 0.477
N 0.827 0.302 0.801
N 0.531 0.311 0.332
N 0.335 0.953 0.316
N 0.972 0.606 0.784
N 0.193 0.165 0.473
N 0.398 0.449 0.794
N 0.068 0.228 0.447
N 0.681 0.916 0.492
N 0.192 0.674 0.357
N 0.106 0.703 0.403
N 0.622 0.955 0.538
N 0.592 0.407 0.333
N 0.690 0.452 0.504
N 0.120 0.718 0.572
N 0.247 0.132 0.812
Ta has 5 to 7 Se/N at 1.94–2.79 Å; Sb has 2 to 6 Se at 2.56–4.12 Å (uncounted ones from 3.48, among them N); As has 0 or 1 Se at 2.42–2.43 Å; N–N contacts of 1.10 Å; As–As contacts of 2.44–2.48 Å.
Volume 21.99 Å³/atom. Energy 0.0 meV/atom.
By those neighbours, the Ta polyhedra share corners and edges with one another and form sheets; the Sb polyhedra share corners, edges and faces with one another and form isolated groups and chains; no two As share an anion. All the bonds between cations and anions together form isolated groups and sheets.

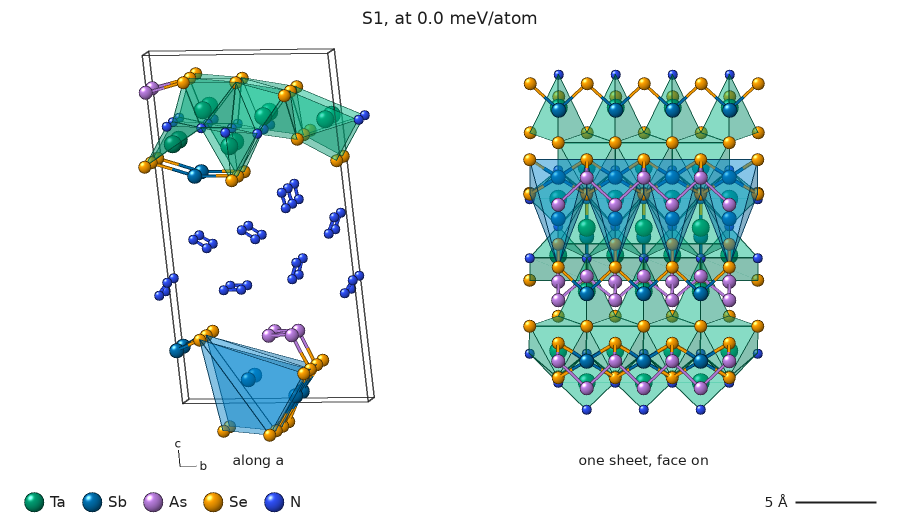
S1, at 0.0 meV/atom, seen along a (left) and as one sheet, face on (right), with its conventional cell outlined. Polyhedra are drawn round Ta and Sb where four to nine neighbours enclose it.

S2, with 40 atoms in the cell that was calculated:
P1; a 3.536, b 11.643, c 21.729, α 95.9, β 93.2, γ 98.7
Ta 0.156 0.947 0.804
Ta 0.503 0.631 0.821
Ta 0.880 0.437 0.746
Ta 0.346 0.301 0.844
Ta 0.732 0.136 0.750
Sb 0.308 0.002 0.168
Sb 0.065 0.624 0.017
Sb 0.640 0.645 0.205
Sb 0.728 0.024 0.905
As 0.243 0.218 0.663
As 0.722 0.938 0.012
As 0.304 0.074 0.055
As 0.983 0.421 0.071
As 0.513 0.430 0.148
Se 0.348 0.437 0.653
Se 0.896 0.155 0.203
Se 0.478 0.511 0.923
Se 0.139 0.993 0.688
Se 0.099 0.779 0.887
Se 0.849 0.246 0.933
Se 0.566 0.801 0.752
Se 0.651 0.738 0.103
N 0.468 0.027 0.360
N 0.994 0.690 0.612
N 0.573 0.512 0.470
N 0.831 0.301 0.799
N 0.537 0.334 0.335
N 0.304 0.953 0.329
N 0.974 0.603 0.778
N 0.201 0.180 0.484
N 0.403 0.449 0.793
N 0.077 0.237 0.454
N 0.689 0.930 0.492
N 0.185 0.665 0.366
N 0.104 0.719 0.406
N 0.621 0.959 0.539
N 0.588 0.418 0.315
N 0.712 0.462 0.502
N 0.121 0.720 0.570
N 0.249 0.131 0.809
Ta has 5 to 7 Se/N at 1.96–2.80 Å; Sb has 1 to 4 Se at 2.55–2.90 Å; As has 0 to 3 Se at 2.55–3.56 Å (uncounted ones from 3.41, among them N); N–N contacts of 1.10 Å; As–As contacts of 2.43–2.47 Å.
Volume 21.93 Å³/atom. Energy +4.7 meV/atom.
By those neighbours, the Ta polyhedra share corners and edges with one another and form sheets; the Sb polyhedra share corners and edges with one another and form isolated groups and chains; the As polyhedra share corners with one another and form isolated groups and chains. All the bonds between cations and anions together form isolated groups, chains and sheets.

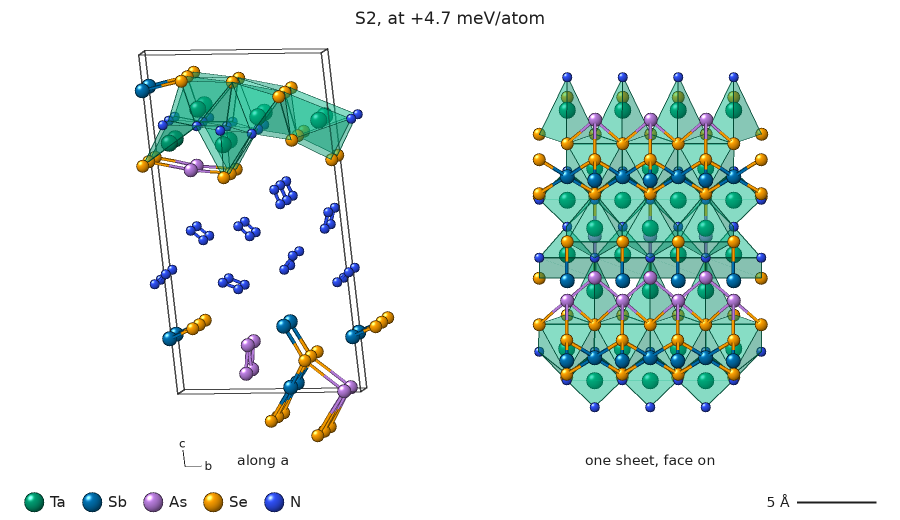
S2, at +4.7 meV/atom, seen along a (left) and as one sheet, face on (right), with its conventional cell outlined. Polyhedra are drawn round Ta.

S3, with 40 atoms in the cell that was calculated:
P1; a 3.564, b 11.570, c 21.675, α 96.2, β 93.1, γ 98.8
Ta 0.157 0.950 0.810
Ta 0.500 0.629 0.824
Ta 0.879 0.437 0.746
Ta 0.344 0.301 0.845
Ta 0.730 0.135 0.750
Sb 0.301 0.010 0.157
Sb 0.060 0.623 0.017
Sb 0.643 0.668 0.205
Sb 0.971 0.408 0.079
As 0.241 0.215 0.663
As 0.716 0.943 0.000
As 0.298 0.080 0.043
As 0.723 0.022 0.900
As 0.518 0.443 0.167
Se 0.347 0.434 0.653
Se 0.890 0.164 0.193
Se 0.472 0.505 0.925
Se 0.137 0.989 0.691
Se 0.097 0.777 0.891
Se 0.837 0.232 0.930
Se 0.567 0.803 0.757
Se 0.648 0.745 0.099
N 0.480 0.021 0.359
N 0.998 0.690 0.616
N 0.568 0.518 0.473
N 0.829 0.302 0.800
N 0.542 0.312 0.336
N 0.320 0.961 0.321
N 0.973 0.603 0.780
N 0.216 0.177 0.486
N 0.400 0.448 0.793
N 0.084 0.233 0.456
N 0.700 0.925 0.493
N 0.218 0.671 0.363
N 0.120 0.716 0.405
N 0.627 0.956 0.540
N 0.654 0.404 0.331
N 0.710 0.463 0.502
N 0.132 0.717 0.574
N 0.247 0.131 0.809
Ta has 5 to 7 Se/N at 1.95–2.78 Å; Sb has 1 to 6 Se at 2.56–4.23 Å (uncounted ones from 3.43, among them N); As has 0 to 2 Se at 2.41–2.72 Å; N–N contacts of 1.10 Å; As–As contacts of 2.45–2.48 Å.
Volume 21.90 Å³/atom. Energy +5.7 meV/atom.
By those neighbours, the Ta polyhedra share corners and edges with one another and form sheets; the Sb polyhedra share corners, edges and faces with one another and form chains; no two As share an anion. All the bonds between cations and anions together form isolated groups and sheets.

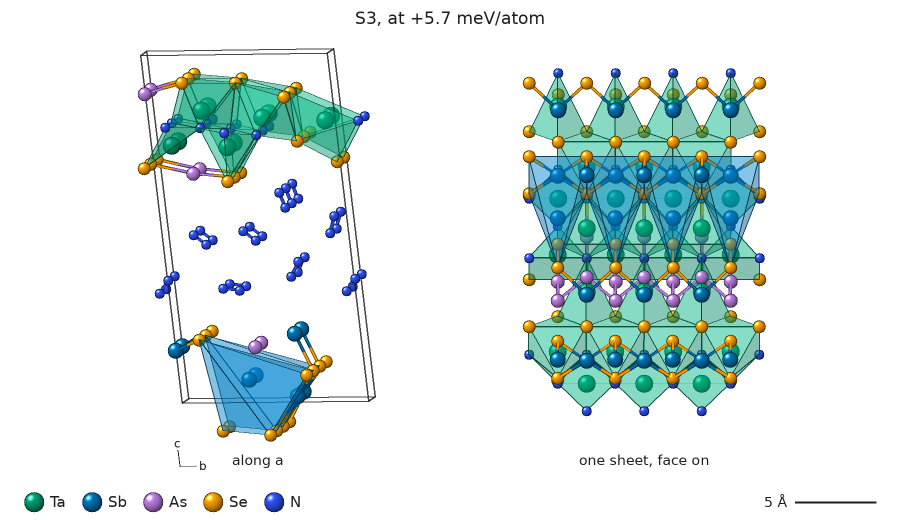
S3, at +5.7 meV/atom, seen along a (left) and as one sheet, face on (right), with its conventional cell outlined. Polyhedra are drawn round Ta and Sb where four to nine neighbours enclose it.

S4, with 40 atoms in the cell that was calculated:
P1; a 3.559, b 11.596, c 21.680, α 96.4, β 93.4, γ 98.8
Ta 0.158 0.952 0.809
Ta 0.501 0.631 0.824
Ta 0.878 0.439 0.746
Ta 0.345 0.303 0.845
Ta 0.729 0.137 0.750
Sb 0.316 0.015 0.163
Sb 0.723 0.941 0.007
Sb 0.067 0.623 0.020
Sb 0.637 0.630 0.205
As 0.237 0.217 0.662
As 0.316 0.097 0.053
As 0.980 0.415 0.067
As 0.726 0.025 0.899
As 0.509 0.417 0.144
Se 0.342 0.435 0.653
Se 0.905 0.161 0.208
Se 0.477 0.509 0.925
Se 0.134 0.991 0.690
Se 0.100 0.781 0.890
Se 0.841 0.234 0.930
Se 0.565 0.804 0.757
Se 0.652 0.733 0.106
N 0.461 0.021 0.358
N 0.996 0.691 0.614
N 0.571 0.514 0.472
N 0.830 0.303 0.800
N 0.541 0.338 0.338
N 0.315 0.947 0.324
N 0.973 0.605 0.780
N 0.204 0.178 0.484
N 0.400 0.450 0.793
N 0.074 0.234 0.454
N 0.686 0.930 0.493
N 0.187 0.661 0.368
N 0.100 0.720 0.406
N 0.615 0.958 0.540
N 0.591 0.417 0.314
N 0.709 0.461 0.503
N 0.128 0.718 0.572
N 0.248 0.133 0.809
Ta has 5 to 7 Se/N at 1.96–2.78 Å; Sb has 1 to 4 Se at 2.56–3.92 Å (uncounted ones from 3.52, among them N); As has 0 to 2 Se at 2.40–2.73 Å; N–N contacts of 1.10 Å; As–As contacts of 2.44 Å.
Volume 21.91 Å³/atom. Energy +6.5 meV/atom.
By those neighbours, the Ta polyhedra share corners and edges with one another and form sheets; the Sb polyhedra share corners and edges with one another and form chains; no two As share an anion. All the bonds between cations and anions together form isolated groups, chains and sheets.

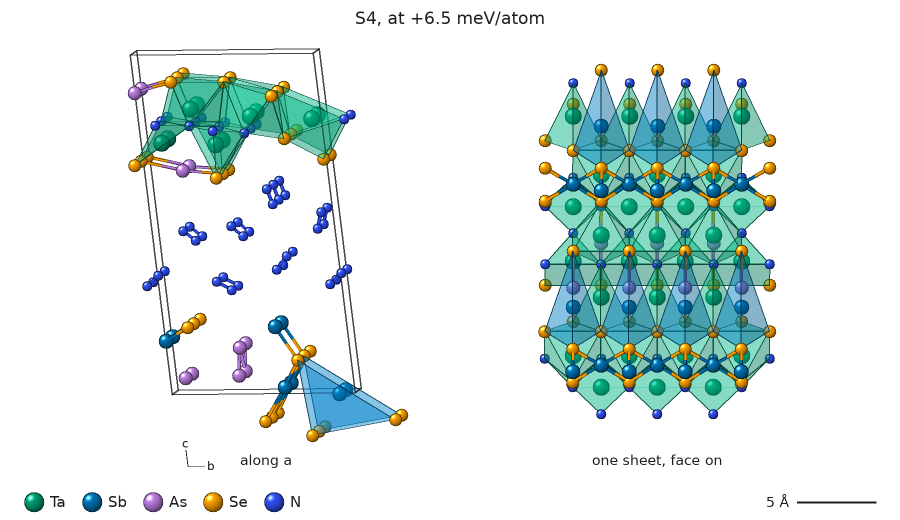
S4, at +6.5 meV/atom, seen along a (left) and as one sheet, face on (right), with its conventional cell outlined. Polyhedra are drawn round Ta and Sb where four to nine neighbours enclose it.

S5, with 40 atoms in the cell that was calculated:
P1; a 3.563, b 11.581, c 21.646, α 96.2, β 93.1, γ 98.8
Ta 0.157 0.950 0.811
Ta 0.500 0.629 0.824
Ta 0.879 0.437 0.746
Ta 0.343 0.302 0.846
Ta 0.730 0.136 0.751
Sb 0.296 0.005 0.158
Sb 0.058 0.623 0.018
Sb 0.643 0.673 0.207
Sb 0.507 0.433 0.157
As 0.241 0.216 0.664
As 0.715 0.944 0.001
As 0.297 0.080 0.045
As 0.972 0.420 0.069
As 0.723 0.024 0.901
Se 0.347 0.434 0.653
Se 0.885 0.159 0.195
Se 0.471 0.507 0.925
Se 0.138 0.990 0.691
Se 0.096 0.778 0.891
Se 0.837 0.233 0.932
Se 0.567 0.804 0.758
Se 0.646 0.746 0.099
N 0.486 0.023 0.360
N 0.000 0.690 0.616
N 0.567 0.517 0.472
N 0.829 0.302 0.801
N 0.542 0.314 0.338
N 0.317 0.961 0.323
N 0.973 0.603 0.780
N 0.217 0.176 0.487
N 0.400 0.448 0.793
N 0.082 0.233 0.458
N 0.701 0.925 0.493
N 0.210 0.668 0.364
N 0.119 0.717 0.405
N 0.629 0.955 0.541
N 0.646 0.404 0.327
N 0.708 0.463 0.502
N 0.133 0.717 0.574
N 0.247 0.132 0.810
Ta has 5 to 7 Se/N at 1.95–2.77 Å; Sb has 1 to 4 Se at 2.56–3.93 Å (uncounted ones from 3.43, among them N); As has 0 to 2 Se at 2.41–2.72 Å; N–N contacts of 1.10 Å; As–As contacts of 2.45–2.48 Å.
Volume 21.88 Å³/atom. Energy +6.9 meV/atom.
By those neighbours, the Ta polyhedra share corners and edges with one another and form sheets; the Sb polyhedra share corners and edges with one another and form chains; no two As share an anion. All the bonds between cations and anions together form isolated groups and sheets.

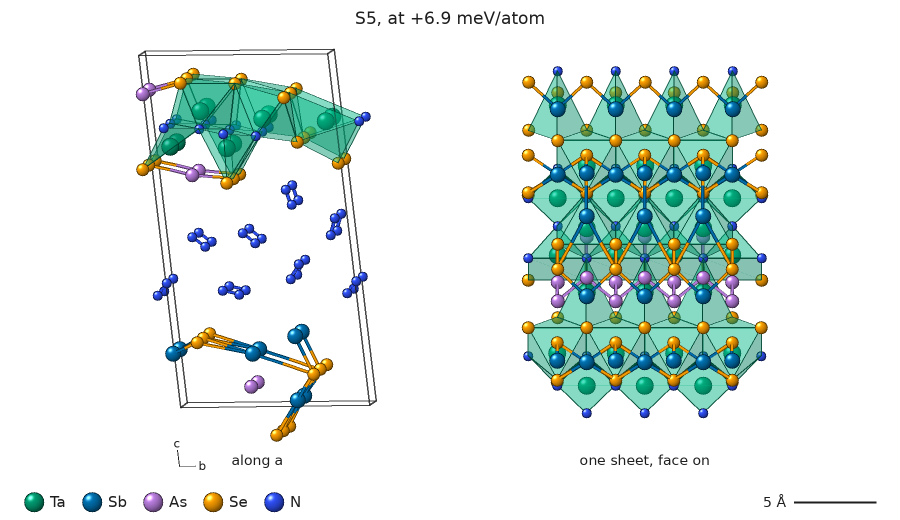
S5, at +6.9 meV/atom, seen along a (left) and as one sheet, face on (right), with its conventional cell outlined. Polyhedra are drawn round Ta.

S6, with 40 atoms in the cell that was calculated:
P1; a 3.562, b 11.567, c 21.745, α 96.0, β 93.7, γ 98.8
Ta 0.138 0.954 0.814
Ta 0.484 0.634 0.830
Ta 0.859 0.447 0.749
Ta 0.328 0.308 0.846
Ta 0.707 0.137 0.754
Sb 0.296 0.003 0.154
Sb 0.209 0.218 0.655
Sb 0.966 0.405 0.074
Sb 0.642 0.660 0.199
As 0.709 0.948 0.002
As 0.294 0.085 0.044
As 0.043 0.604 0.017
As 0.056 0.495 0.191
As 0.709 0.026 0.902
Se 0.328 0.456 0.657
Se 0.887 0.151 0.197
Se 0.459 0.506 0.928
Se 0.108 0.988 0.694
Se 0.084 0.781 0.896
Se 0.825 0.237 0.931
Se 0.544 0.806 0.762
Se 0.627 0.718 0.086
N 0.472 0.009 0.353
N 0.966 0.703 0.614
N 0.553 0.508 0.477
N 0.809 0.306 0.801
N 0.517 0.310 0.330
N 0.308 0.948 0.316
N 0.955 0.609 0.786
N 0.172 0.164 0.472
N 0.381 0.454 0.795
N 0.048 0.226 0.445
N 0.662 0.916 0.491
N 0.191 0.670 0.356
N 0.105 0.696 0.403
N 0.599 0.955 0.537
N 0.585 0.406 0.331
N 0.681 0.448 0.505
N 0.098 0.719 0.570
N 0.228 0.135 0.811
Ta has 5 to 7 Se/N at 1.94–2.82 Å; Sb has 1 to 5 Se at 2.56–3.99 Å (uncounted ones from 3.63, among them N); As has 0 to 4 Se at 2.42–2.77 Å; N–N contacts of 1.10 Å; As–As contacts of 2.44–2.48 Å.
Volume 21.94 Å³/atom. Energy +7.2 meV/atom.
By those neighbours, the Ta polyhedra share corners and edges with one another and form sheets; the Sb polyhedra share corners and edges with one another and form isolated groups and chains; the As polyhedra share edges with one another and form isolated groups and chains. All the bonds between cations and anions together form isolated groups, chains and sheets.

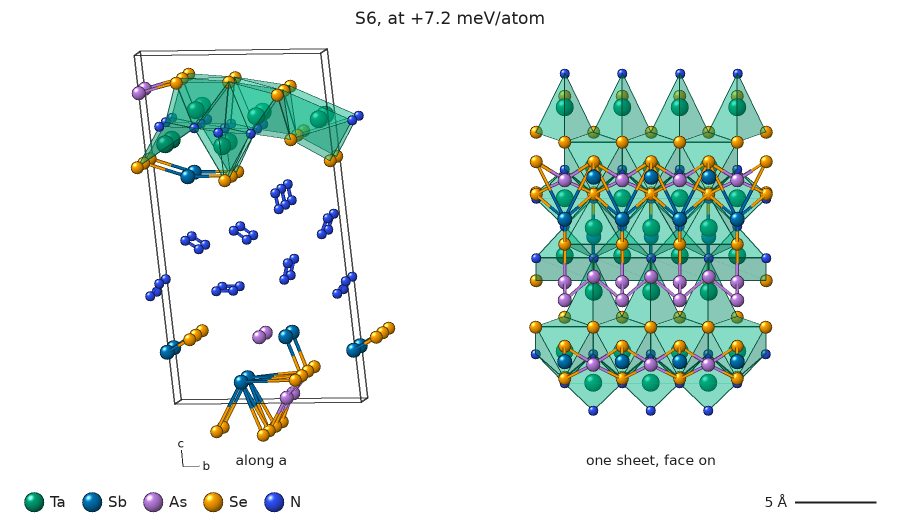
S6, at +7.2 meV/atom, seen along a (left) and as one sheet, face on (right), with its conventional cell outlined. Polyhedra are drawn round Ta.

S7, with 40 atoms in the cell that was calculated:
P1; a 3.569, b 11.510, c 22.231, α 85.3, β 88.4, γ 81.1
Ta 0.589 0.931 0.193
Ta 0.254 0.606 0.180
Ta 0.828 0.430 0.261
Ta 0.411 0.297 0.161
Ta 0.984 0.123 0.247
Sb 0.587 0.056 0.839
Sb 0.424 0.208 0.348
Sb 0.801 0.651 0.785
Sb 0.066 0.009 0.095
As 0.124 0.932 0.986
As 0.556 0.078 0.957
As 0.797 0.600 0.957
As 0.367 0.469 0.926
As 0.375 0.491 0.815
Se 0.305 0.444 0.352
Se 0.009 0.217 0.824
Se 0.330 0.486 0.087
Se 0.547 0.977 0.307
Se 0.689 0.758 0.114
Se 0.957 0.235 0.074
Se 0.151 0.790 0.243
Se 0.731 0.759 0.881
N 0.016 0.010 0.649
N 0.649 0.699 0.389
N 0.960 0.513 0.525
N 0.907 0.290 0.206
N 0.930 0.322 0.664
N 0.121 0.972 0.693
N 0.755 0.589 0.224
N 0.345 0.166 0.526
N 0.334 0.433 0.219
N 0.465 0.221 0.556
N 0.890 0.927 0.502
N 0.334 0.665 0.627
N 0.416 0.737 0.596
N 0.984 0.957 0.457
N 0.903 0.416 0.672
N 0.857 0.445 0.501
N 0.501 0.712 0.433
N 0.495 0.118 0.193
Ta has 5 to 7 Se/N at 1.93–2.82 Å; Sb has 1 or 2 Se at 2.54–2.85 Å; As has 0 or 1 Se at 2.37 Å; N–N contacts of 1.10 Å; As–As contacts of 2.45–2.49 Å.
Volume 22.48 Å³/atom. Energy +7.7 meV/atom.
By those neighbours, the Ta polyhedra share corners and edges with one another and form sheets; the Sb polyhedra share corners with one another and form isolated groups and chains; no two As share an anion. All the bonds between cations and anions together form isolated groups, chains and sheets.

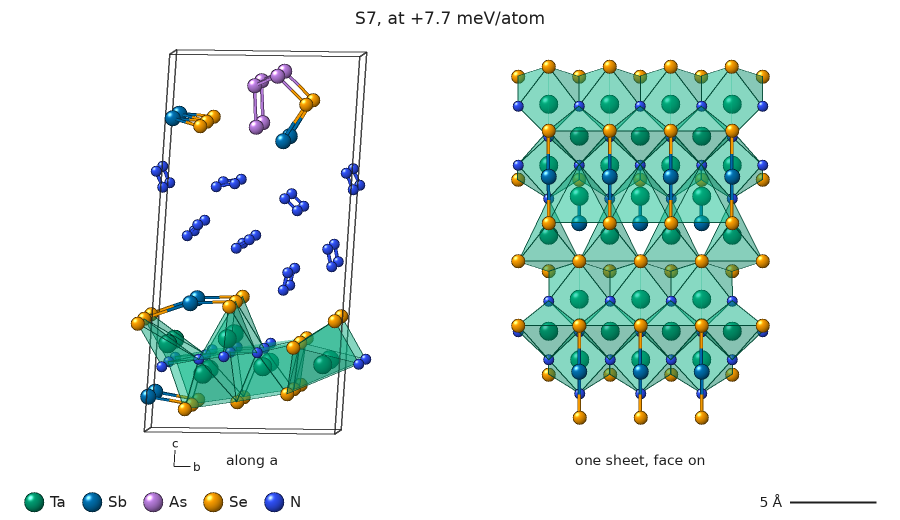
S7, at +7.7 meV/atom, seen along a (left) and as one sheet, face on (right), with its conventional cell outlined. Polyhedra are drawn round Ta.

S8, with 40 atoms in the cell that was calculated:
P1; a 3.548, b 11.584, c 21.903, α 94.7, β 93.4, γ 98.7
Ta 0.151 0.939 0.816
Ta 0.490 0.611 0.827
Ta 0.870 0.433 0.743
Ta 0.338 0.296 0.842
Ta 0.720 0.122 0.755
Sb 0.338 0.057 0.163
Sb 0.223 0.202 0.654
Sb 0.590 0.657 0.032
Sb 0.018 0.479 0.074
As 0.727 0.949 0.008
As 0.310 0.089 0.044
As 0.671 0.683 0.216
As 0.722 0.016 0.905
As 0.091 0.538 0.194
Se 0.339 0.439 0.651
Se 0.924 0.219 0.179
Se 0.460 0.483 0.920
Se 0.124 0.974 0.696
Se 0.091 0.762 0.895
Se 0.835 0.226 0.928
Se 0.560 0.794 0.765
Se 0.697 0.798 0.131
N 0.528 0.009 0.354
N 0.979 0.693 0.617
N 0.587 0.512 0.476
N 0.819 0.291 0.796
N 0.536 0.307 0.328
N 0.367 0.946 0.318
N 0.964 0.593 0.782
N 0.210 0.163 0.473
N 0.389 0.437 0.787
N 0.087 0.224 0.445
N 0.679 0.920 0.495
N 0.187 0.664 0.365
N 0.111 0.714 0.406
N 0.614 0.948 0.542
N 0.594 0.403 0.330
N 0.712 0.446 0.500
N 0.098 0.711 0.573
N 0.240 0.121 0.810
Ta has 5 to 7 Se/N at 1.94–2.80 Å; Sb has 2 or 6 Se at 2.57–4.15 Å (uncounted ones from 3.47, among them N); As has 0 or 1 Se at 2.37–2.41 Å; N–N contacts of 1.10 Å; As–As contacts of 2.44–2.47 Å.
Volume 22.11 Å³/atom. Energy +7.7 meV/atom.
By those neighbours, the Ta polyhedra share corners and edges with one another and form sheets; the Sb polyhedra share corners and edges with one another and form isolated groups and chains; no two As share an anion. All the bonds between cations and anions together form isolated groups and sheets.

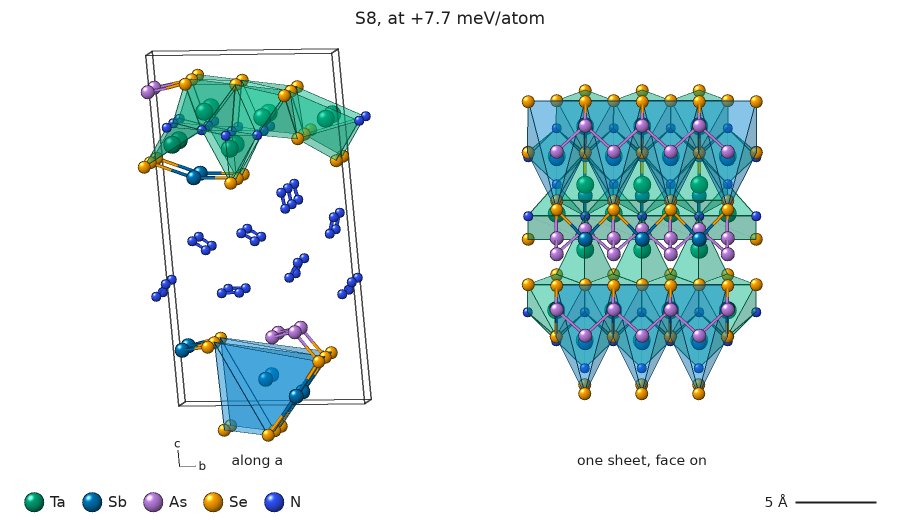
S8, at +7.7 meV/atom, seen along a (left) and as one sheet, face on (right), with its conventional cell outlined. Polyhedra are drawn round Ta and Sb where four to nine neighbours enclose it.

S9, with 40 atoms in the cell that was calculated:
P1; a 3.555, b 11.567, c 21.925, α 97.6, β 93.7, γ 98.8
Ta 0.160 0.954 0.813
Ta 0.505 0.634 0.828
Ta 0.877 0.442 0.748
Ta 0.350 0.310 0.845
Ta 0.726 0.134 0.754
Sb 0.224 0.209 0.655
Sb 0.084 0.633 0.022
Sb 0.000 0.421 0.077
Sb 0.105 0.530 0.201
As 0.333 0.035 0.146
As 0.738 0.959 0.002
As 0.324 0.100 0.043
As 0.689 0.697 0.205
As 0.734 0.032 0.902
Se 0.342 0.446 0.656
Se 0.917 0.171 0.185
Se 0.485 0.514 0.925
Se 0.126 0.982 0.694
Se 0.108 0.786 0.894
Se 0.852 0.244 0.931
Se 0.564 0.803 0.761
Se 0.677 0.755 0.103
N 0.475 0.986 0.348
N 0.983 0.690 0.613
N 0.561 0.492 0.482
N 0.830 0.305 0.800
N 0.542 0.297 0.331
N 0.371 0.974 0.299
N 0.974 0.607 0.784
N 0.195 0.149 0.472
N 0.400 0.452 0.793
N 0.063 0.201 0.440
N 0.695 0.900 0.493
N 0.205 0.696 0.364
N 0.097 0.677 0.408
N 0.622 0.947 0.537
N 0.608 0.394 0.336
N 0.696 0.427 0.505
N 0.119 0.712 0.571
N 0.249 0.135 0.811
Ta has 5 to 7 Se/N at 1.94–2.79 Å; Sb has 2 to 6 Se/N at 2.71–4.18 Å (uncounted ones from 3.50); As has 0 to 2 Se at 2.42–2.43 Å; N–N contacts of 1.10 Å; As–As contacts of 2.45–2.48 Å.
Volume 22.00 Å³/atom. Energy +8.7 meV/atom.
By those neighbours, the Ta polyhedra share corners and edges with one another and form sheets; the Sb polyhedra share corners, edges and faces with one another and form isolated groups and chains; the As polyhedra share corners with one another and form isolated groups and chains. All the bonds between cations and anions together form isolated groups and sheets.

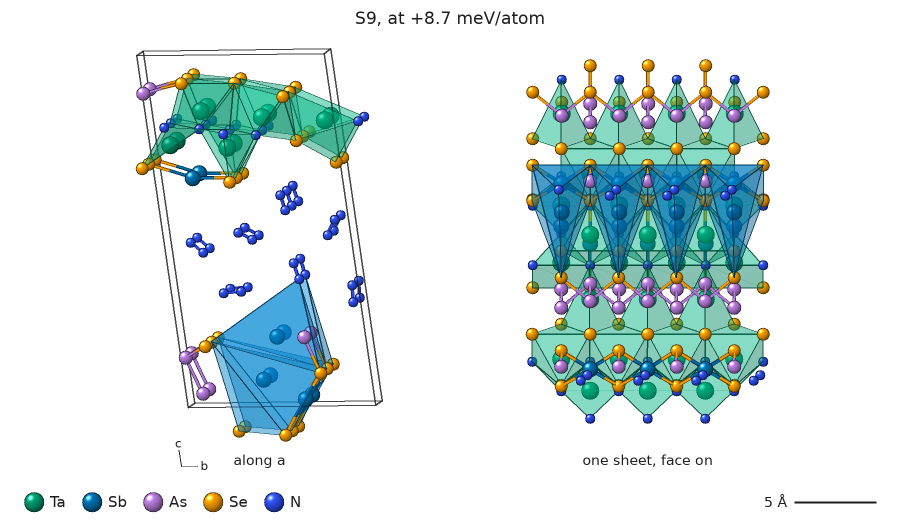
S9, at +8.7 meV/atom, seen along a (left) and as one sheet, face on (right), with its conventional cell outlined. Polyhedra are drawn round Ta and Sb where four to nine neighbours enclose it.

S10, with 40 atoms in the cell that was calculated:
P1; a 3.578, b 11.592, c 21.772, α 83.9, β 89.2, γ 81.1
Ta 0.598 0.938 0.193
Ta 0.262 0.612 0.180
Ta 0.845 0.431 0.263
Ta 0.417 0.305 0.160
Ta 0.999 0.127 0.248
Sb 0.471 0.239 0.936
Sb 0.450 0.206 0.351
Sb 0.754 0.670 0.937
Sb 0.067 0.016 0.094
As 0.129 0.913 0.991
As 0.588 0.007 0.927
As 0.775 0.660 0.762
As 0.332 0.519 0.909
As 0.341 0.522 0.797
Se 0.333 0.440 0.356
Se 0.970 0.254 0.851
Se 0.328 0.497 0.084
Se 0.568 0.978 0.310
Se 0.691 0.767 0.114
Se 0.956 0.243 0.072
Se 0.166 0.793 0.245
Se 0.697 0.800 0.834
N 0.139 0.961 0.688
N 0.680 0.692 0.391
N 0.927 0.477 0.513
N 0.918 0.296 0.206
N 0.017 0.296 0.682
N 0.979 0.015 0.721
N 0.768 0.592 0.225
N 0.368 0.147 0.541
N 0.346 0.437 0.220
N 0.518 0.149 0.585
N 0.900 0.919 0.503
N 0.308 0.631 0.608
N 0.398 0.714 0.590
N 0.022 0.954 0.460
N 0.901 0.390 0.672
N 0.808 0.395 0.515
N 0.531 0.710 0.434
N 0.505 0.125 0.193
Ta has 5 to 7 Se/N at 1.94–2.81 Å; Sb has 1 or 2 Se at 2.56–2.85 Å; As has 0 or 1 Se at 2.36 Å; N–N contacts of 1.10 Å; As–As contacts of 2.44–2.45 Å.
Volume 22.18 Å³/atom. Energy +8.9 meV/atom.
By those neighbours, the Ta polyhedra share corners and edges with one another and form sheets; the Sb polyhedra share corners with one another and form isolated groups and chains; no two As share an anion. All the bonds between cations and anions together form isolated groups, chains and sheets.

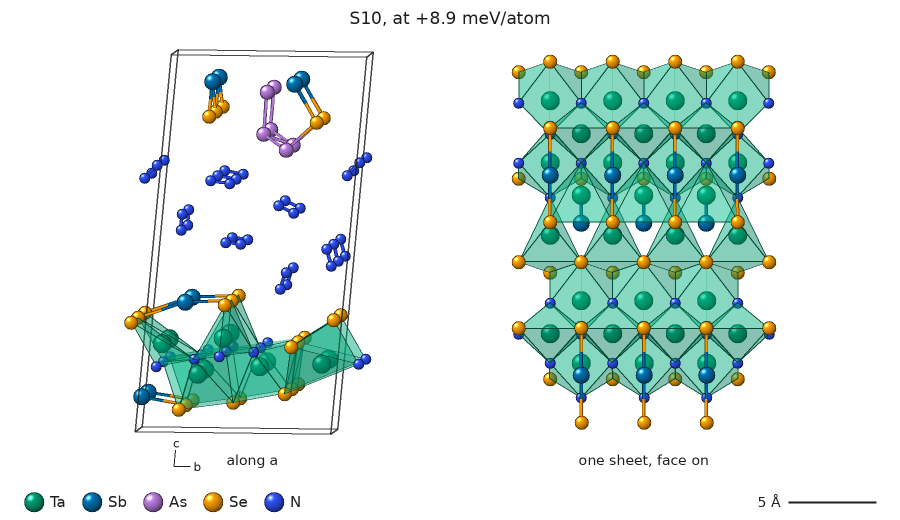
S10, at +8.9 meV/atom, seen along a (left) and as one sheet, face on (right), with its conventional cell outlined. Polyhedra are drawn round Ta.

S11, with 40 atoms in the cell that was calculated:
P1; a 3.531, b 12.250, c 22.267, α 104.9, β 93.1, γ 98.2
Ta 0.878 0.206 0.197
Ta 0.168 0.814 0.160
Ta 0.653 0.721 0.254
Ta 0.019 0.513 0.163
Ta 0.503 0.414 0.258
Sb 0.651 0.990 0.858
Sb 0.107 0.559 0.357
Sb 0.551 0.705 0.977
Sb 0.293 0.279 0.863
As 0.238 0.054 0.014
As 0.768 0.147 0.968
As 0.317 0.390 0.775
As 0.349 0.209 0.111
As 0.702 0.143 0.793
Se 0.213 0.778 0.348
Se 0.899 0.523 0.822
Se 0.043 0.620 0.077
Se 0.971 0.306 0.316
Se 0.670 0.873 0.080
Se 0.426 0.385 0.079
Se 0.302 0.053 0.201
Se 0.078 0.798 0.920
N 0.418 0.634 0.700
N 0.682 0.047 0.363
N 0.002 0.978 0.493
N 0.553 0.546 0.213
N 0.914 0.884 0.654
N 0.378 0.721 0.723
N 0.697 0.841 0.208
N 0.010 0.613 0.559
N 0.122 0.690 0.209
N 0.161 0.681 0.541
N 0.248 0.325 0.504
N 0.708 0.261 0.622
N 0.669 0.168 0.603
N 0.392 0.383 0.479
N 0.070 0.967 0.652
N 0.836 0.901 0.501
N 0.593 0.112 0.401
N 0.964 0.377 0.201
Ta has 4 to 7 Se/N at 1.98–2.79 Å; Sb has 2 or 3 Se at 2.59–3.77 Å (uncounted ones from 3.21, among them N); As has 0 to 2 Se at 2.42–2.43 Å; N–N contacts of 1.10 Å; As–As contacts of 2.45–2.47 Å.
Volume 22.92 Å³/atom. Energy +9.3 meV/atom.
By those neighbours, the Ta polyhedra share corners and edges with one another and form sheets; the Sb polyhedra share corners and edges with one another and form isolated groups and chains; the As polyhedra share corners with one another and form isolated groups and chains. All the bonds between cations and anions together form isolated groups, chains and sheets.

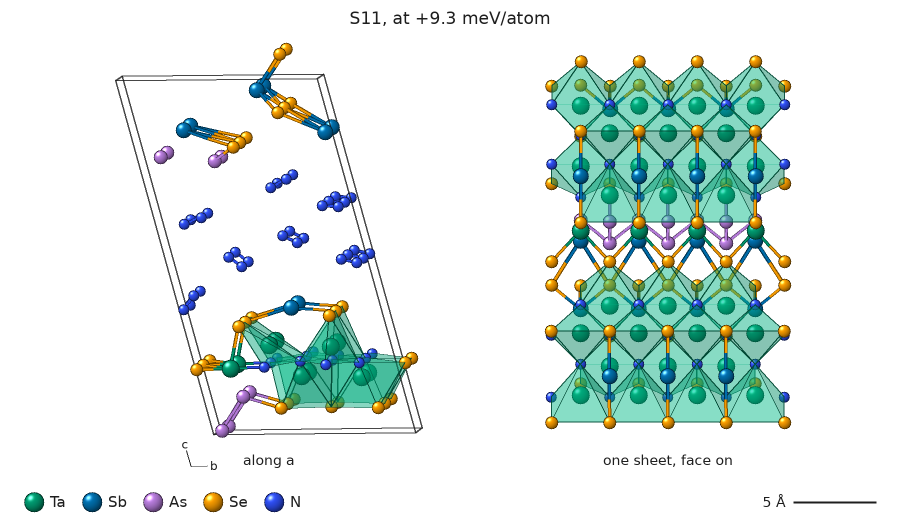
S11, at +9.3 meV/atom, seen along a (left) and as one sheet, face on (right), with its conventional cell outlined. Polyhedra are drawn round Ta where four to nine neighbours enclose it.

S12, with 40 atoms in the cell that was calculated:
P1; a 3.527, b 12.272, c 22.379, α 104.3, β 93.7, γ 98.2
Ta 0.887 0.205 0.197
Ta 0.176 0.815 0.162
Ta 0.666 0.719 0.254
Ta 0.027 0.513 0.164
Ta 0.516 0.412 0.258
Sb 0.638 0.988 0.863
Sb 0.125 0.553 0.357
Sb 0.549 0.706 0.980
Sb 0.683 0.148 0.789
As 0.238 0.058 0.015
As 0.764 0.151 0.968
As 0.300 0.392 0.783
As 0.277 0.279 0.860
As 0.354 0.210 0.111
Se 0.230 0.773 0.348
Se 0.884 0.523 0.830
Se 0.047 0.622 0.079
Se 0.987 0.302 0.315
Se 0.673 0.874 0.082
Se 0.430 0.387 0.080
Se 0.312 0.052 0.201
Se 0.072 0.800 0.924
N 0.364 0.639 0.710
N 0.668 0.042 0.359
N 0.028 0.986 0.492
N 0.563 0.545 0.214
N 0.851 0.865 0.645
N 0.333 0.729 0.728
N 0.708 0.840 0.209
N 0.066 0.610 0.559
N 0.133 0.689 0.210
N 0.189 0.675 0.536
N 0.265 0.317 0.501
N 0.717 0.261 0.621
N 0.678 0.167 0.606
N 0.415 0.379 0.479
N 0.024 0.949 0.649
N 0.874 0.906 0.498
N 0.576 0.108 0.396
N 0.974 0.375 0.201
Ta has 4 to 7 Se/N at 1.98–2.79 Å; Sb has 0 to 3 Se at 2.59–3.44 Å (uncounted ones from 3.19); As has 0 to 2 Se at 2.42–2.43 Å; N–N contacts of 1.10 Å; As–As contacts of 2.45–2.47 Å.
Volume 23.11 Å³/atom. Energy +9.8 meV/atom.
By those neighbours, the Ta polyhedra share corners and edges with one another and form sheets; the Sb polyhedra share corners and edges with one another and form isolated groups and chains; the As polyhedra share corners with one another and form isolated groups and chains. All the bonds between cations and anions together form isolated groups, chains and sheets.

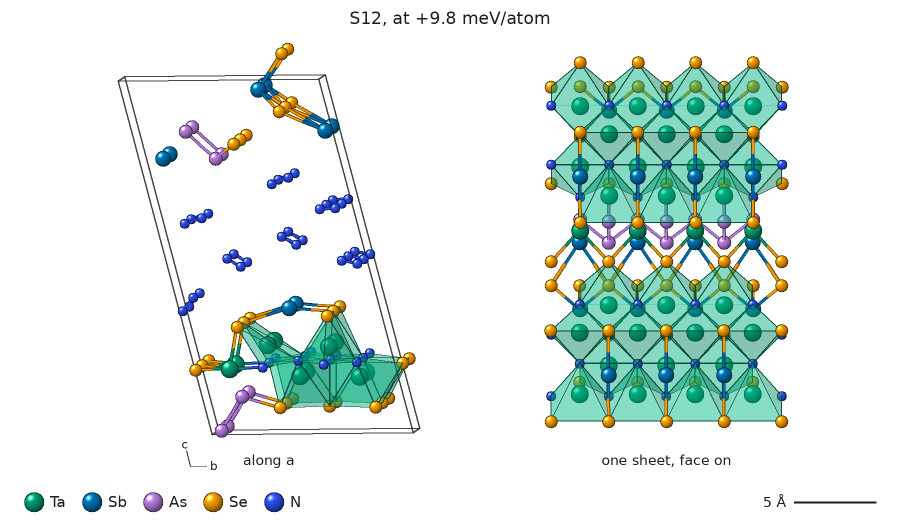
S12, at +9.8 meV/atom, seen along a (left) and as one sheet, face on (right), with its conventional cell outlined. Polyhedra are drawn round Ta where four to nine neighbours enclose it.

S13, with 40 atoms in the cell that was calculated:
P1; a 3.567, b 11.592, c 21.779, α 96.3, β 93.3, γ 98.8
Ta 0.158 0.952 0.815
Ta 0.503 0.632 0.830
Ta 0.881 0.443 0.750
Ta 0.346 0.305 0.847
Ta 0.729 0.135 0.756
Sb 0.311 0.016 0.158
Sb 0.234 0.215 0.656
Sb 0.065 0.624 0.021
Sb 0.527 0.451 0.162
As 0.724 0.951 0.004
As 0.307 0.088 0.046
As 0.653 0.678 0.200
As 0.983 0.424 0.074
As 0.726 0.026 0.903
Se 0.352 0.451 0.658
Se 0.901 0.170 0.195
Se 0.474 0.507 0.928
Se 0.133 0.986 0.695
Se 0.101 0.780 0.896
Se 0.842 0.237 0.933
Se 0.566 0.804 0.763
Se 0.655 0.747 0.102
N 0.488 0.007 0.358
N 0.992 0.699 0.616
N 0.559 0.517 0.473
N 0.829 0.303 0.802
N 0.522 0.300 0.338
N 0.311 0.957 0.318
N 0.975 0.607 0.786
N 0.183 0.162 0.476
N 0.401 0.451 0.796
N 0.057 0.229 0.454
N 0.681 0.908 0.494
N 0.221 0.650 0.350
N 0.126 0.703 0.389
N 0.619 0.952 0.538
N 0.644 0.391 0.332
N 0.677 0.459 0.503
N 0.122 0.714 0.573
N 0.248 0.133 0.812
Ta has 5 to 7 Se/N at 1.94–2.80 Å; Sb has 2 to 4 Se at 2.57–3.83 Å (uncounted ones from 3.43, among them N); As has 0 or 1 Se at 2.35–2.42 Å; N–N contacts of 1.10 Å; As–As contacts of 2.45–2.48 Å.
Volume 22.05 Å³/atom. Energy +10.4 meV/atom.
By those neighbours, the Ta polyhedra share corners and edges with one another and form sheets; the Sb polyhedra share corners and edges with one another and form isolated groups and chains; no two As share an anion. All the bonds between cations and anions together form isolated groups and sheets.

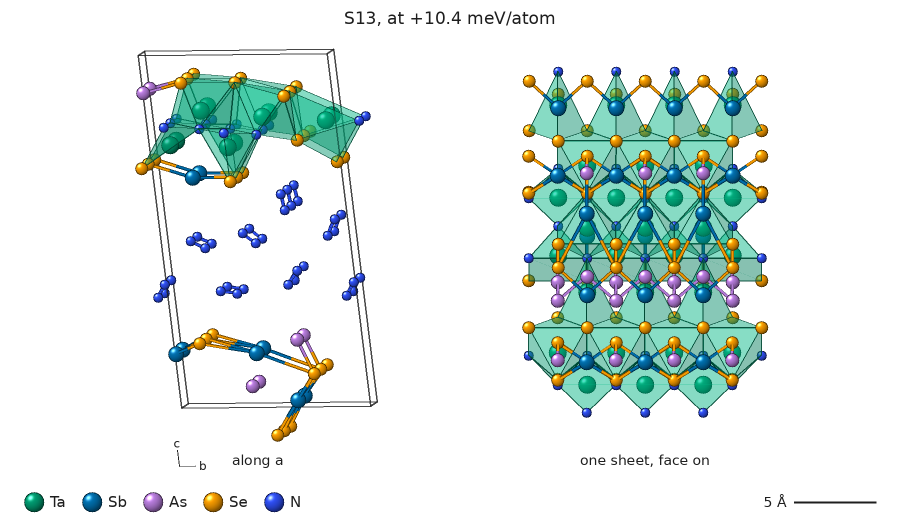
S13, at +10.4 meV/atom, seen along a (left) and as one sheet, face on (right), with its conventional cell outlined. Polyhedra are drawn round Ta.

S14, with 40 atoms in the cell that was calculated:
P1; a 3.562, b 11.594, c 21.726, α 95.1, β 93.4, γ 98.8
Ta 0.134 0.952 0.816
Ta 0.479 0.631 0.831
Ta 0.858 0.446 0.751
Ta 0.322 0.303 0.848
Ta 0.705 0.136 0.757
Sb 0.288 0.999 0.171
Sb 0.212 0.221 0.657
Sb 0.292 0.095 0.054
Sb 0.043 0.619 0.022
As 0.699 0.943 0.006
As 0.615 0.635 0.197
As 0.960 0.416 0.074
As 0.702 0.022 0.905
As 0.497 0.432 0.152
Se 0.330 0.457 0.659
Se 0.877 0.148 0.212
Se 0.451 0.502 0.929
Se 0.110 0.990 0.696
Se 0.076 0.777 0.897
Se 0.817 0.231 0.934
Se 0.543 0.806 0.764
Se 0.629 0.730 0.106
N 0.439 0.017 0.363
N 0.973 0.707 0.616
N 0.575 0.512 0.475
N 0.806 0.303 0.803
N 0.513 0.337 0.336
N 0.252 0.951 0.332
N 0.952 0.608 0.787
N 0.165 0.177 0.476
N 0.377 0.452 0.797
N 0.038 0.238 0.449
N 0.677 0.925 0.497
N 0.213 0.664 0.362
N 0.117 0.712 0.403
N 0.599 0.964 0.541
N 0.612 0.421 0.317
N 0.695 0.458 0.507
N 0.107 0.721 0.572
N 0.224 0.133 0.814
Ta has 5 to 7 Se/N at 1.94–2.79 Å; Sb has 2 or 4 Se at 2.56–3.86 Å (uncounted ones from 3.41, among them N); As has 0 or 1 Se at 2.36–2.42 Å; N–N contacts of 1.10 Å; As–As contacts of 2.43–2.45 Å.
Volume 22.02 Å³/atom. Energy +11.0 meV/atom.
By those neighbours, the Ta polyhedra share corners and edges with one another and form sheets; the Sb polyhedra share corners and edges with one another and form isolated groups and chains; no two As share an anion. All the bonds between cations and anions together form isolated groups and sheets.

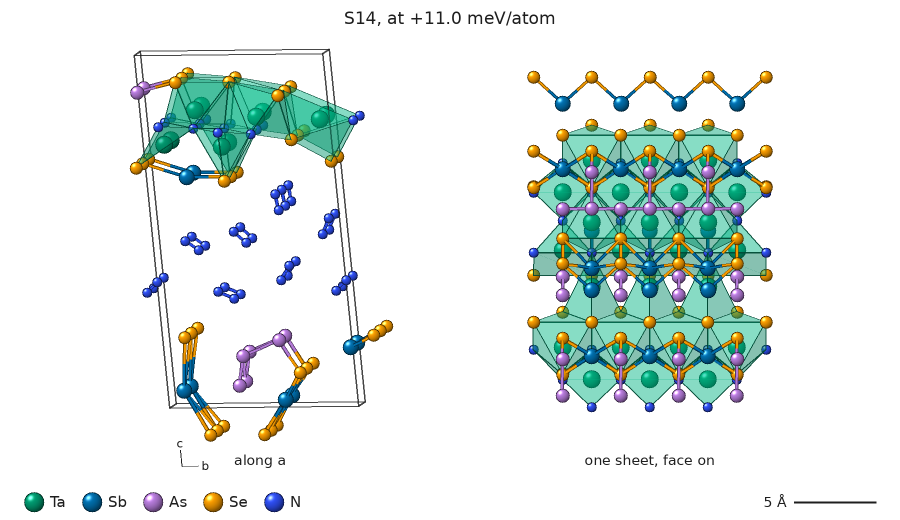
S14, at +11.0 meV/atom, seen along a (left) and as one sheet, face on (right), with its conventional cell outlined. Polyhedra are drawn round Ta.

S15, with 40 atoms in the cell that was calculated:
P1; a 3.554, b 11.586, c 21.771, α 95.9, β 93.6, γ 98.8
Ta 0.139 0.952 0.813
Ta 0.484 0.633 0.829
Ta 0.860 0.445 0.749
Ta 0.328 0.306 0.846
Ta 0.708 0.136 0.755
Sb 0.293 0.990 0.164
Sb 0.210 0.217 0.655
Sb 0.301 0.094 0.051
Sb 0.969 0.411 0.073
As 0.706 0.942 0.001
As 0.044 0.607 0.016
As 0.064 0.512 0.188
As 0.709 0.024 0.903
As 0.638 0.659 0.191
Se 0.329 0.454 0.656
Se 0.883 0.135 0.211
Se 0.460 0.507 0.927
Se 0.110 0.988 0.694
Se 0.083 0.779 0.895
Se 0.826 0.235 0.931
Se 0.545 0.805 0.761
Se 0.627 0.718 0.087
N 0.461 0.008 0.360
N 0.968 0.701 0.614
N 0.560 0.510 0.475
N 0.810 0.304 0.801
N 0.520 0.316 0.331
N 0.290 0.943 0.325
N 0.955 0.608 0.785
N 0.169 0.168 0.474
N 0.381 0.452 0.795
N 0.051 0.230 0.446
N 0.672 0.913 0.493
N 0.195 0.669 0.351
N 0.114 0.693 0.398
N 0.603 0.956 0.537
N 0.582 0.411 0.328
N 0.689 0.452 0.505
N 0.100 0.719 0.571
N 0.229 0.134 0.812
Ta has 5 to 7 Se/N at 1.94–2.81 Å; Sb has 2 to 5 Se at 2.56–3.93 Å (uncounted ones from 3.59, among them N); As has 0 to 4 Se at 2.43–2.77 Å; N–N contacts of 1.10 Å; As–As contacts of 2.44 Å.
Volume 21.96 Å³/atom. Energy +11.0 meV/atom.
By those neighbours, the Ta polyhedra share corners and edges with one another and form sheets; the Sb polyhedra share corners and edges with one another and form isolated groups and chains; the As polyhedra share corners and edges with one another and form isolated groups and chains. All the bonds between cations and anions together form isolated groups and sheets.

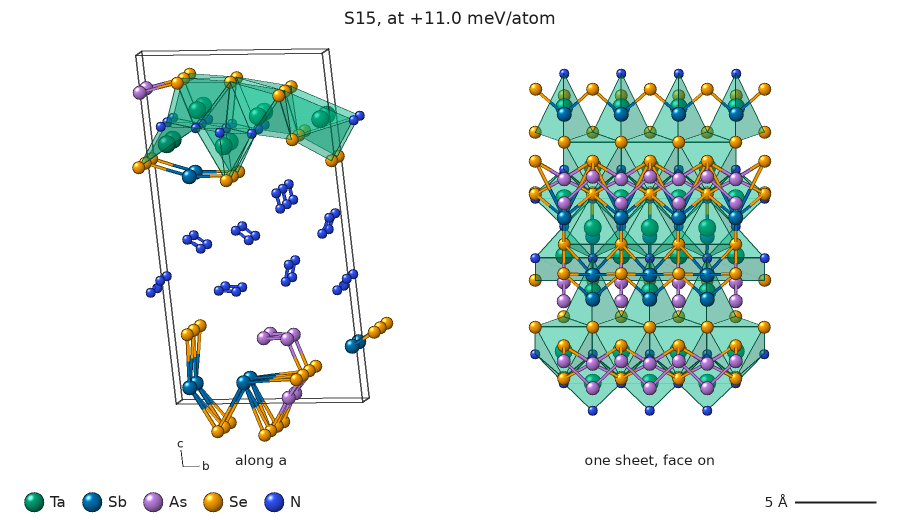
S15, at +11.0 meV/atom, seen along a (left) and as one sheet, face on (right), with its conventional cell outlined. Polyhedra are drawn round Ta.

S16, with 40 atoms in the cell that was calculated:
P1; a 3.600, b 11.500, c 22.141, α 96.4, β 93.9, γ 99.0
Ta 0.469 0.067 0.187
Ta 0.129 0.396 0.174
Ta 0.755 0.578 0.258
Ta 0.275 0.703 0.158
Ta 0.902 0.883 0.245
Sb 0.199 0.729 0.948
Sb 0.409 0.808 0.346
Sb 0.490 0.302 0.936
Sb 0.408 0.294 0.755
As 0.894 0.069 0.002
As 0.317 0.965 0.942
As 0.051 0.451 0.906
As 0.892 0.990 0.100
As 0.003 0.450 0.796
Se 0.292 0.572 0.349
Se 0.660 0.720 0.864
Se 0.147 0.512 0.080
Se 0.503 0.036 0.304
Se 0.522 0.238 0.109
Se 0.777 0.777 0.074
Se 0.064 0.216 0.237
Se 0.375 0.155 0.838
N 0.057 0.910 0.734
N 0.686 0.326 0.389
N 0.860 0.634 0.507
N 0.799 0.712 0.202
N 0.483 0.647 0.642
N 0.134 0.822 0.739
N 0.658 0.417 0.218
N 0.645 0.944 0.582
N 0.234 0.572 0.216
N 0.546 0.991 0.622
N 0.248 0.112 0.489
N 0.867 0.365 0.584
N 0.859 0.273 0.593
N 0.078 0.046 0.454
N 0.494 0.564 0.662
N 0.987 0.723 0.497
N 0.831 0.323 0.434
N 0.379 0.883 0.191
Ta has 5 to 7 Se/N at 1.93–2.82 Å; Sb has 1 or 2 Se at 2.54–2.86 Å; As has 0 or 1 Se at 2.41 Å; N–N contacts of 1.10 Å; As–As contacts of 2.44–2.45 Å.
Volume 22.41 Å³/atom. Energy +11.1 meV/atom.
By those neighbours, the Ta polyhedra share corners and edges with one another and form sheets; the Sb polyhedra share corners with one another and form isolated groups and chains; no two As share an anion. All the bonds between cations and anions together form isolated groups, chains and sheets.

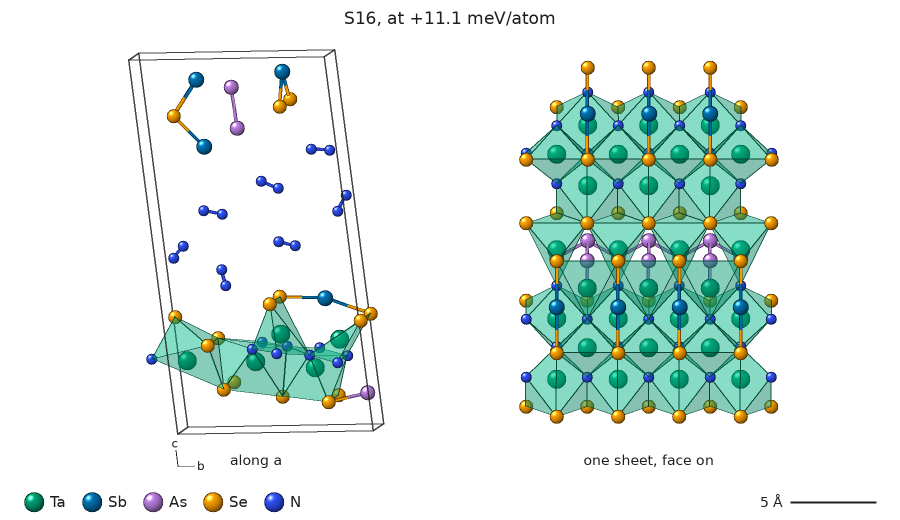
S16, at +11.1 meV/atom, seen along a (left) and as one sheet, face on (right), with its conventional cell outlined. Polyhedra are drawn round Ta.

S17, with 40 atoms in the cell that was calculated:
P1; a 3.558, b 12.160, c 21.720, α 75.4, β 87.9, γ 81.6
Ta 0.717 0.013 0.188
Ta 0.403 0.659 0.151
Ta 0.973 0.475 0.244
Ta 0.555 0.353 0.151
Ta 0.127 0.166 0.248
Sb 0.761 0.100 0.845
Sb 0.578 0.218 0.348
Sb 0.908 0.721 0.966
Sb 0.668 0.465 0.786
As 0.254 0.028 0.002
As 0.697 0.163 0.953
As 0.503 0.460 0.906
As 0.943 0.598 0.856
As 0.196 0.095 0.100
Se 0.465 0.448 0.340
Se 0.155 0.268 0.795
Se 0.480 0.546 0.063
Se 0.696 0.003 0.308
Se 0.851 0.797 0.070
Se 0.099 0.303 0.065
Se 0.294 0.855 0.194
Se 0.349 0.862 0.901
N 0.466 0.842 0.710
N 0.458 0.716 0.360
N 0.907 0.512 0.478
N 0.050 0.341 0.200
N 0.606 0.250 0.634
N 0.458 0.927 0.719
N 0.902 0.639 0.198
N 0.188 0.077 0.558
N 0.478 0.487 0.199
N 0.101 0.155 0.520
N 0.685 0.840 0.511
N 0.140 0.636 0.633
N 0.281 0.613 0.592
N 0.794 0.917 0.482
N 0.641 0.335 0.640
N 0.066 0.434 0.508
N 0.293 0.743 0.399
N 0.633 0.181 0.190
Ta has 4 to 7 Se/N at 1.98–2.76 Å; Sb has 2 or 4 Se at 2.61–3.19 Å (uncounted ones from 3.14); As has 0 or 1 Se at 2.43 Å; N–N contacts of 1.10 Å; As–As contacts of 2.45–2.50 Å.
Volume 22.50 Å³/atom. Energy +11.2 meV/atom.
By those neighbours, the Ta polyhedra share corners and edges with one another and form sheets; the Sb polyhedra share corners and edges with one another and form isolated groups and chains; no two As share an anion. All the bonds between cations and anions together form isolated groups, chains and sheets.

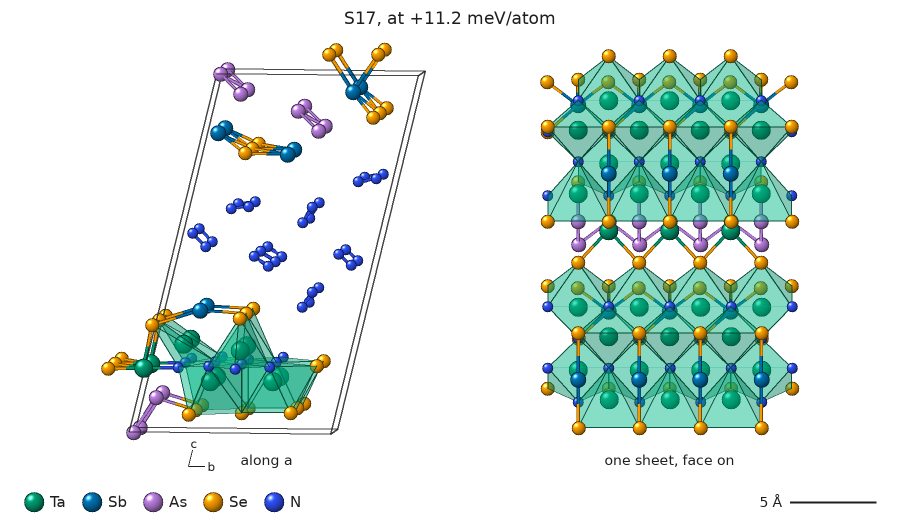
S17, at +11.2 meV/atom, seen along a (left) and as one sheet, face on (right), with its conventional cell outlined. Polyhedra are drawn round Ta where four to nine neighbours enclose it.

S18, with 40 atoms in the cell that was calculated:
P1; a 3.557, b 12.167, c 21.633, α 76.7, β 88.5, γ 81.7
Ta 0.849 0.998 0.808
Ta 0.162 0.354 0.845
Ta 0.588 0.534 0.751
Ta 0.011 0.660 0.844
Ta 0.437 0.843 0.747
Sb 0.818 0.926 0.149
Sb 0.980 0.787 0.647
Sb 0.664 0.299 0.029
Sb 0.910 0.563 0.208
As 0.319 0.991 0.993
As 0.876 0.858 0.041
As 0.631 0.426 0.138
As 0.070 0.563 0.089
As 0.373 0.920 0.896
Se 0.091 0.558 0.656
Se 0.425 0.760 0.199
Se 0.090 0.470 0.932
Se 0.869 0.004 0.687
Se 0.716 0.219 0.925
Se 0.471 0.713 0.930
Se 0.271 0.156 0.802
Se 0.226 0.161 0.094
N 0.021 0.113 0.321
N 0.400 0.291 0.639
N 0.694 0.479 0.517
N 0.514 0.670 0.795
N 0.030 0.754 0.365
N 0.103 0.057 0.288
N 0.661 0.372 0.797
N 0.527 0.918 0.446
N 0.086 0.524 0.796
N 0.505 0.838 0.481
N 0.828 0.173 0.487
N 0.360 0.355 0.355
N 0.241 0.383 0.397
N 0.964 0.089 0.513
N 0.985 0.672 0.356
N 0.556 0.555 0.484
N 0.280 0.258 0.602
N 0.933 0.830 0.806
Ta has 4 to 7 Se/N at 1.98–2.75 Å; Sb has 2 or 4 Se at 2.61–3.19 Å (uncounted ones from 3.14); As has 0 or 1 Se at 2.43 Å; N–N contacts of 1.10 Å; As–As contacts of 2.44–2.50 Å.
Volume 22.54 Å³/atom. Energy +11.4 meV/atom.
By those neighbours, the Ta polyhedra share corners and edges with one another and form sheets; the Sb polyhedra share corners and edges with one another and form isolated groups and chains; no two As share an anion. All the bonds between cations and anions together form isolated groups, chains and sheets.

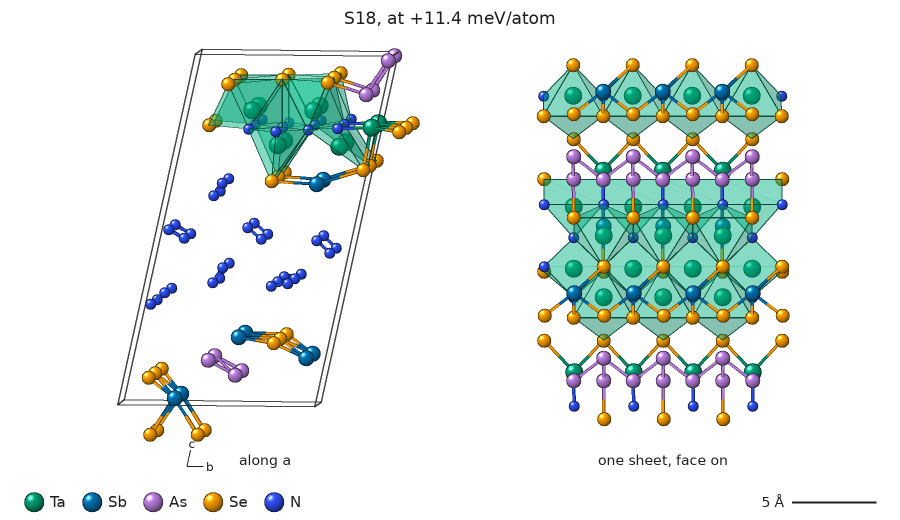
S18, at +11.4 meV/atom, seen along a (left) and as one sheet, face on (right), with its conventional cell outlined. Polyhedra are drawn round Ta where four to nine neighbours enclose it.

S19, with 40 atoms in the cell that was calculated:
P1; a 3.561, b 11.559, c 21.842, α 95.5, β 93.5, γ 98.8
Ta 0.165 0.952 0.813
Ta 0.509 0.631 0.827
Ta 0.887 0.445 0.747
Ta 0.354 0.307 0.845
Ta 0.736 0.137 0.755
Sb 0.321 0.003 0.167
Sb 0.240 0.219 0.655
Sb 0.325 0.099 0.051
Sb 0.074 0.618 0.021
As 0.731 0.945 0.003
As 0.652 0.644 0.198
As 0.996 0.422 0.075
As 0.735 0.025 0.903
As 0.073 0.496 0.183
Se 0.358 0.456 0.655
Se 0.910 0.153 0.208
Se 0.482 0.505 0.924
Se 0.140 0.989 0.694
Se 0.107 0.779 0.893
Se 0.850 0.236 0.931
Se 0.573 0.806 0.761
Se 0.661 0.733 0.102
N 0.482 0.015 0.360
N 0.998 0.706 0.614
N 0.577 0.515 0.473
N 0.836 0.305 0.800
N 0.533 0.320 0.334
N 0.300 0.951 0.326
N 0.981 0.608 0.783
N 0.194 0.172 0.475
N 0.407 0.452 0.792
N 0.069 0.235 0.449
N 0.694 0.919 0.493
N 0.191 0.665 0.353
N 0.121 0.704 0.398
N 0.629 0.959 0.538
N 0.592 0.413 0.325
N 0.706 0.459 0.503
N 0.129 0.720 0.570
N 0.255 0.134 0.811
Ta has 5 to 7 Se/N at 1.94–2.77 Å; Sb has 2 or 4 Se at 2.57–3.86 Å (uncounted ones from 3.49, among them N); As has 0 or 1 Se at 2.41–2.42 Å; N–N contacts of 1.10 Å; As–As contacts of 2.41–2.45 Å.
Volume 22.04 Å³/atom. Energy +11.5 meV/atom.
By those neighbours, the Ta polyhedra share corners and edges with one another and form sheets; the Sb polyhedra share corners and edges with one another and form isolated groups and chains; no two As share an anion. All the bonds between cations and anions together form isolated groups and sheets.

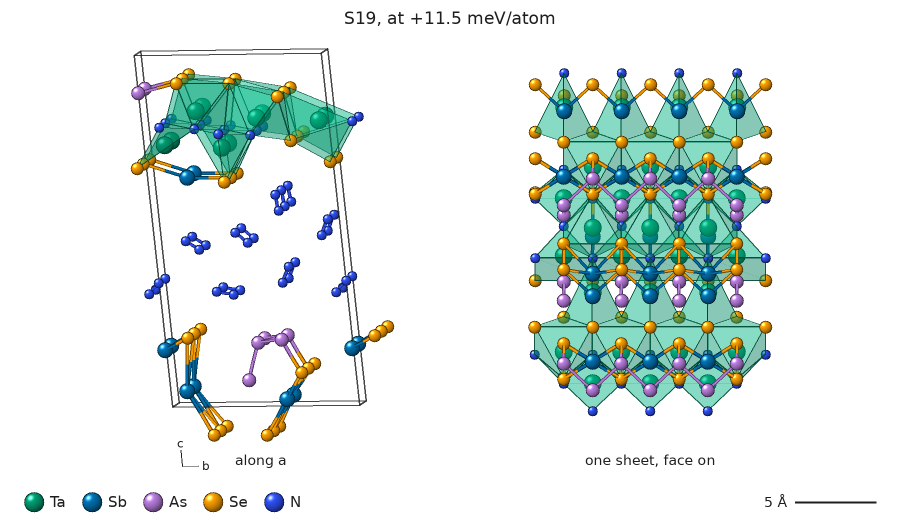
S19, at +11.5 meV/atom, seen along a (left) and as one sheet, face on (right), with its conventional cell outlined. Polyhedra are drawn round Ta.

S20, with 40 atoms in the cell that was calculated:
P1; a 3.561, b 11.558, c 21.961, α 97.5, β 93.4, γ 98.8
Ta 0.164 0.954 0.813
Ta 0.510 0.636 0.830
Ta 0.885 0.444 0.749
Ta 0.353 0.310 0.846
Ta 0.733 0.135 0.754
Sb 0.321 0.025 0.151
Sb 0.235 0.212 0.656
Sb 0.989 0.419 0.072
Sb 0.091 0.532 0.194
As 0.734 0.959 0.001
As 0.319 0.100 0.042
As 0.067 0.616 0.017
As 0.672 0.698 0.192
As 0.734 0.031 0.901
Se 0.354 0.449 0.657
Se 0.912 0.177 0.193
Se 0.484 0.514 0.927
Se 0.135 0.983 0.694
Se 0.109 0.786 0.896
Se 0.851 0.244 0.930
Se 0.570 0.804 0.762
Se 0.652 0.734 0.086
N 0.511 0.987 0.355
N 0.995 0.693 0.614
N 0.569 0.492 0.482
N 0.835 0.306 0.801
N 0.541 0.307 0.336
N 0.376 0.976 0.308
N 0.981 0.609 0.786
N 0.199 0.149 0.473
N 0.406 0.454 0.795
N 0.068 0.205 0.445
N 0.700 0.896 0.495
N 0.205 0.695 0.359
N 0.109 0.673 0.403
N 0.632 0.946 0.538
N 0.587 0.403 0.334
N 0.702 0.430 0.507
N 0.130 0.709 0.572
N 0.254 0.136 0.811
Ta has 5 to 7 Se/N at 1.94–2.81 Å; Sb has 2 to 6 Se/N at 2.56–4.09 Å (uncounted ones from 3.56); As has 0 to 4 Se at 2.42–2.78 Å; N–N contacts of 1.10 Å; As–As contacts of 2.44–2.48 Å.
Volume 22.07 Å³/atom. Energy +11.5 meV/atom.
By those neighbours, the Ta polyhedra share corners and edges with one another and form sheets; the Sb polyhedra share corners, edges and faces with one another and form isolated groups and chains; the As polyhedra share corners and edges with one another and form isolated groups and chains. All the bonds between cations and anions together form isolated groups and sheets.

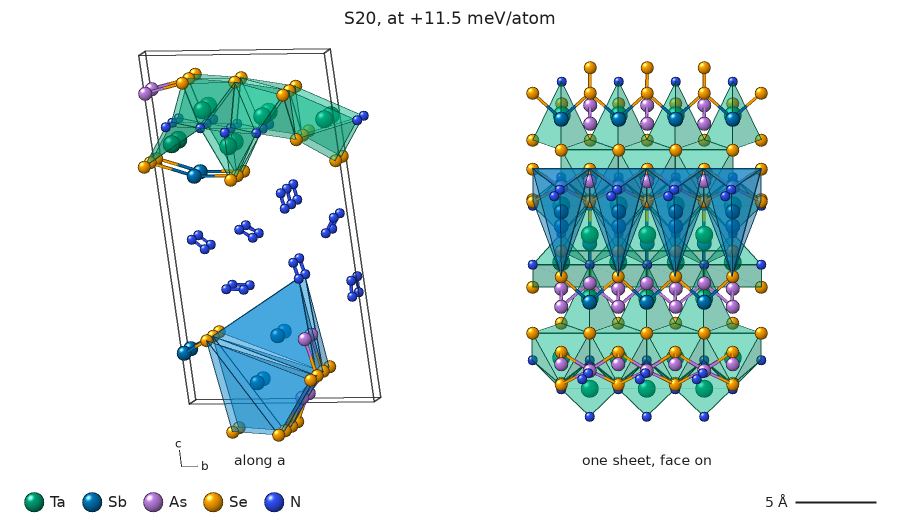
S20, at +11.5 meV/atom, seen along a (left) and as one sheet, face on (right), with its conventional cell outlined. Polyhedra are drawn round Ta and Sb where four to nine neighbours enclose it.

S21, with 40 atoms in the cell that was calculated:
P1; a 3.557, b 12.166, c 21.687, α 102.8, β 91.4, γ 98.3
Ta 0.276 0.999 0.193
Ta 0.949 0.355 0.156
Ta 0.553 0.535 0.249
Ta 0.101 0.661 0.156
Ta 0.707 0.844 0.253
Sb 0.199 0.927 0.852
Sb 0.195 0.788 0.352
Sb 0.389 0.300 0.972
Sb 0.082 0.565 0.794
As 0.747 0.992 0.008
As 0.173 0.859 0.959
As 0.386 0.429 0.863
As 0.963 0.565 0.913
As 0.724 0.921 0.105
Se 0.079 0.558 0.344
Se 0.577 0.762 0.802
Se 0.995 0.471 0.068
Se 0.295 0.005 0.313
Se 0.369 0.220 0.075
Se 0.615 0.714 0.070
Se 0.856 0.157 0.199
Se 0.807 0.162 0.907
N 0.373 0.103 0.673
N 0.807 0.290 0.362
N 0.548 0.482 0.483
N 0.614 0.671 0.205
N 0.119 0.750 0.636
N 0.416 0.054 0.709
N 0.465 0.373 0.203
N 0.704 0.908 0.553
N 0.041 0.525 0.204
N 0.719 0.830 0.517
N 0.425 0.164 0.512
N 0.988 0.338 0.643
N 0.050 0.377 0.603
N 0.264 0.082 0.487
N 0.003 0.667 0.645
N 0.470 0.557 0.515
N 0.939 0.259 0.400
N 0.192 0.831 0.194
Ta has 4 to 7 Se/N at 1.98–2.76 Å; Sb has 2 or 4 Se at 2.61–3.17 Å (uncounted ones from 3.14); As has 0 or 1 Se at 2.43 Å; N–N contacts of 1.10 Å; As–As contacts of 2.44–2.50 Å.
Volume 22.60 Å³/atom. Energy +11.6 meV/atom.

S22, with 40 atoms in the cell that was calculated:
P1; a 3.540, b 11.629, c 21.728, α 96.6, β 93.0, γ 98.7
Ta 0.151 0.947 0.805
Ta 0.497 0.630 0.822
Ta 0.875 0.436 0.746
Ta 0.342 0.303 0.845
Ta 0.727 0.135 0.751
Sb 0.060 0.627 0.020
Sb 0.643 0.672 0.211
Sb 0.723 0.026 0.906
Sb 0.507 0.434 0.158
As 0.297 0.007 0.159
As 0.239 0.216 0.664
As 0.715 0.939 0.012
As 0.297 0.076 0.055
As 0.974 0.424 0.070
Se 0.344 0.434 0.653
Se 0.877 0.144 0.195
Se 0.472 0.513 0.924
Se 0.135 0.990 0.689
Se 0.094 0.780 0.888
Se 0.843 0.249 0.934
Se 0.561 0.800 0.753
Se 0.647 0.746 0.105
N 0.470 0.018 0.358
N 0.994 0.687 0.613
N 0.562 0.514 0.472
N 0.826 0.301 0.800
N 0.539 0.309 0.335
N 0.328 0.956 0.318
N 0.969 0.602 0.778
N 0.201 0.176 0.486
N 0.397 0.449 0.794
N 0.072 0.231 0.455
N 0.688 0.926 0.492
N 0.205 0.665 0.365
N 0.112 0.717 0.406
N 0.620 0.957 0.539
N 0.643 0.400 0.328
N 0.699 0.459 0.502
N 0.124 0.718 0.572
N 0.244 0.131 0.810
Ta has 5 to 7 Se/N at 1.96–2.79 Å; Sb has 1 or 4 Se/N at 2.55–3.95 Å (uncounted ones from 3.09); As has 0 to 3 Se at 2.43–3.54 Å (uncounted ones from 3.37, among them N); N–N contacts of 1.10 Å; As–As contacts of 2.47–2.48 Å.
Volume 21.90 Å³/atom. Energy +11.9 meV/atom.

S23, with 40 atoms in the cell that was calculated:
P1; a 3.576, b 11.504, c 22.103, α 96.7, β 91.2, γ 98.8
Ta 0.111 0.935 0.815
Ta 0.446 0.608 0.825
Ta 0.845 0.425 0.742
Ta 0.294 0.296 0.841
Ta 0.694 0.117 0.754
Sb 0.238 0.096 0.157
Sb 0.218 0.191 0.653
Sb 0.965 0.624 0.037
Sb 0.444 0.542 0.197
As 0.645 0.953 0.006
As 0.222 0.100 0.037
As 0.030 0.712 0.216
As 0.402 0.484 0.078
As 0.663 0.018 0.903
Se 0.335 0.428 0.650
Se 0.820 0.260 0.167
Se 0.395 0.488 0.918
Se 0.110 0.964 0.696
Se 0.034 0.765 0.892
Se 0.772 0.230 0.926
Se 0.531 0.788 0.764
Se 0.059 0.798 0.125
N 0.552 0.976 0.345
N 0.982 0.680 0.615
N 0.625 0.487 0.481
N 0.784 0.288 0.796
N 0.570 0.294 0.329
N 0.674 0.995 0.301
N 0.930 0.587 0.781
N 0.250 0.144 0.472
N 0.354 0.431 0.784
N 0.105 0.186 0.438
N 0.731 0.902 0.496
N 0.324 0.662 0.368
N 0.200 0.684 0.412
N 0.640 0.934 0.541
N 0.716 0.386 0.339
N 0.748 0.416 0.500
N 0.123 0.698 0.573
N 0.202 0.118 0.809
Ta has 5 to 7 Se/N at 1.94–2.83 Å; Sb has 1 to 4 Se at 2.57–3.92 Å (uncounted ones from 3.37, among them N); As has 0 or 1 Se at 2.35–2.41 Å; N–N contacts of 1.10 Å; As–As contacts of 2.48–2.49 Å.
Volume 22.29 Å³/atom. Energy +11.9 meV/atom.

S24, with 40 atoms in the cell that was calculated:
P1; a 3.564, b 11.584, c 21.960, α 94.5, β 93.5, γ 98.8
Ta 0.149 0.937 0.816
Ta 0.488 0.610 0.826
Ta 0.869 0.432 0.743
Ta 0.337 0.295 0.841
Ta 0.718 0.121 0.754
Sb 0.338 0.056 0.161
Sb 0.220 0.201 0.653
Sb 0.581 0.642 0.034
Sb 0.087 0.534 0.192
As 0.727 0.948 0.007
As 0.310 0.089 0.042
As 0.680 0.701 0.218
As 0.022 0.495 0.072
As 0.721 0.016 0.904
Se 0.337 0.438 0.650
Se 0.925 0.218 0.178
Se 0.460 0.481 0.918
Se 0.122 0.973 0.696
Se 0.090 0.761 0.894
Se 0.834 0.225 0.927
Se 0.558 0.793 0.765
Se 0.697 0.801 0.129
N 0.525 0.010 0.357
N 0.977 0.693 0.617
N 0.586 0.510 0.475
N 0.818 0.290 0.795
N 0.534 0.299 0.329
N 0.350 0.954 0.320
N 0.962 0.591 0.782
N 0.209 0.161 0.474
N 0.387 0.435 0.786
N 0.084 0.223 0.447
N 0.684 0.916 0.496
N 0.189 0.661 0.365
N 0.118 0.712 0.405
N 0.612 0.947 0.542
N 0.596 0.396 0.331
N 0.709 0.445 0.501
N 0.099 0.709 0.573
N 0.238 0.119 0.810
Ta has 5 to 7 Se/N at 1.94–2.82 Å; Sb has 2 or 3 Se at 2.57–3.90 Å (uncounted ones from 3.44, among them N); As has 0 or 1 Se at 2.35–2.41 Å; N–N contacts of 1.10 Å; As–As contacts of 2.46–2.48 Å.
Volume 22.27 Å³/atom. Energy +12.1 meV/atom.

S25, with 40 atoms in the cell that was calculated:
P1; a 3.566, b 11.552, c 21.891, α 96.1, β 93.5, γ 98.8
Ta 0.157 0.951 0.814
Ta 0.501 0.630 0.829
Ta 0.878 0.442 0.749
Ta 0.346 0.306 0.846
Ta 0.727 0.134 0.756
Sb 0.316 0.014 0.157
Sb 0.230 0.215 0.656
Sb 0.068 0.619 0.022
Sb 0.073 0.503 0.191
As 0.726 0.948 0.003
As 0.310 0.086 0.045
As 0.660 0.672 0.202
As 0.989 0.422 0.075
As 0.727 0.026 0.903
Se 0.348 0.451 0.656
Se 0.906 0.167 0.194
Se 0.475 0.505 0.925
Se 0.130 0.985 0.696
Se 0.101 0.779 0.895
Se 0.843 0.237 0.932
Se 0.564 0.803 0.763
Se 0.658 0.741 0.102
N 0.502 0.008 0.358
N 0.991 0.700 0.616
N 0.558 0.516 0.476
N 0.828 0.303 0.801
N 0.525 0.302 0.335
N 0.337 0.958 0.317
N 0.973 0.606 0.785
N 0.194 0.165 0.476
N 0.398 0.450 0.794
N 0.065 0.228 0.451
N 0.688 0.914 0.495
N 0.186 0.668 0.356
N 0.109 0.706 0.400
N 0.623 0.954 0.540
N 0.591 0.397 0.334
N 0.685 0.456 0.504
N 0.125 0.716 0.573
N 0.247 0.133 0.812
Ta has 5 to 7 Se/N at 1.94–2.77 Å; Sb has 2 to 4 Se at 2.56–3.94 Å (uncounted ones from 3.51, among them N); As has 0 or 1 Se at 2.41 Å; N–N contacts of 1.10 Å; As–As contacts of 2.45–2.48 Å.
Volume 22.08 Å³/atom. Energy +12.1 meV/atom.

S26, with 40 atoms in the cell that was calculated:
P1; a 3.566, b 11.548, c 22.003, α 97.5, β 93.4, γ 98.8
Ta 0.158 0.954 0.813
Ta 0.502 0.634 0.828
Ta 0.878 0.442 0.747
Ta 0.347 0.310 0.845
Ta 0.727 0.135 0.754
Sb 0.321 0.034 0.154
Sb 0.229 0.211 0.655
Sb 0.072 0.632 0.021
Sb 0.080 0.524 0.189
As 0.729 0.960 0.002
As 0.313 0.100 0.043
As 0.667 0.693 0.200
As 0.994 0.437 0.073
As 0.729 0.033 0.902
Se 0.347 0.447 0.656
Se 0.912 0.189 0.191
Se 0.477 0.513 0.924
Se 0.129 0.982 0.694
Se 0.102 0.786 0.893
Se 0.846 0.245 0.930
Se 0.564 0.804 0.761
Se 0.663 0.757 0.100
N 0.502 0.976 0.357
N 0.986 0.693 0.614
N 0.564 0.492 0.479
N 0.829 0.306 0.800
N 0.533 0.308 0.336
N 0.367 0.981 0.311
N 0.973 0.607 0.784
N 0.196 0.146 0.473
N 0.399 0.452 0.792
N 0.060 0.203 0.445
N 0.702 0.893 0.497
N 0.200 0.680 0.357
N 0.112 0.678 0.404
N 0.626 0.944 0.539
N 0.582 0.403 0.332
N 0.696 0.431 0.505
N 0.125 0.705 0.572
N 0.248 0.136 0.810
Ta has 5 to 7 Se/N at 1.94–2.77 Å; Sb has 2 to 4 Se at 2.56–3.95 Å (uncounted ones from 3.52, among them N); As has 0 or 1 Se at 2.41 Å; N–N contacts of 1.10 Å; As–As contacts of 2.45–2.48 Å.
Volume 22.12 Å³/atom. Energy +12.2 meV/atom.

The lowest state's formation energy from the elements is -0.297 eV per atom. It lies at +133.8 meV/atom against the lowest mixture of the competing phases that were tried. At 0 K in this potential, Ta5Sb4As5Se8N18 is unstable against decomposition into As2Se3, Sb2Se3, As, N2 and Ta2N3. In this potential, at 100, 200 and 300 K Ta5Sb4As5Se8N18 is unstable, and would split into As, As2Se3, Sb2Se3, Ta2N3 and N2 gas; at 450 K it is unstable, and would split into As, Sb2Se3, Ta2N3, TaSe2 and N2 gas; at 600 K it is unstable, and would split into As, Sb2Se3, Ta5N6, TaSe2 and N2 gas; at 750 and 900 K it is unstable, and would split into As, SbAs, Ta5N6, TaSe2 and N2 gas.
